# The orderings of Eu3LuMg on framework F2

Eu3LuMg is treated as an alloy, with no charges. This lists ways in which its elements can be arranged on one framework, each relaxed, atoms and cell together. These energies come from a learned interatomic potential, not from DFT, and are for static structures at zero pressure.

Framework F2 was taken from state S5. In its cell of 60 atoms, Mg and Lu share sites, which gives 2704156 arrangements. With the shared sites taken as alike it has space group Aem2, and 4 symmetry operations map the cell on itself. 978 distinct ones were relaxed. A lattice cluster expansion proposed most of them, by importance sampling, but every energy is the potential's own.

The mean cell, in Å and degrees: a 7.825, b 7.828, c 35.899, α 93.1, β 93.1, γ 91.0
Its other atoms, in fractional coordinates:
Eu 0.480 0.230 0.920
Eu 0.560 0.310 0.241
Eu 0.290 0.040 0.160
Eu 0.330 0.081 0.322
Eu 0.250 0.000 0.999
Eu 0.606 0.346 0.402
Eu 0.520 0.270 0.079
Eu 0.184 0.923 0.718
Eu 0.448 0.200 0.796
Eu 0.480 0.730 0.920
Eu 0.560 0.811 0.241
Eu 0.790 0.040 0.160
Eu 0.831 0.080 0.322
Eu 0.750 0.000 0.999
Eu 0.596 0.856 0.402
Eu 0.520 0.770 0.079
Eu 0.674 0.935 0.718
Eu 0.450 0.698 0.796
Eu 0.980 0.730 0.920
Eu 0.060 0.811 0.241
Eu 0.790 0.540 0.160
Eu 0.830 0.582 0.322
Eu 0.750 0.500 0.999
Eu 0.104 0.846 0.402
Eu 0.020 0.770 0.079
Eu 0.686 0.425 0.718
Eu 0.949 0.700 0.797
Eu 0.980 0.230 0.920
Eu 0.060 0.311 0.241
Eu 0.290 0.540 0.160
Eu 0.331 0.580 0.322
Eu 0.250 0.500 0.999
Eu 0.094 0.356 0.402
Eu 0.020 0.270 0.080
Eu 0.175 0.435 0.718
Eu 0.950 0.198 0.796
The shared sites:
1 0.216 0.964 0.858
2 0.349 0.136 0.465
3 0.149 0.854 0.512
4 0.175 0.878 0.609
5 0.365 0.162 0.560
6 0.395 0.181 0.656
7 0.714 0.965 0.858
8 0.884 0.102 0.466
9 0.606 0.903 0.512
10 0.630 0.925 0.609
11 0.415 0.617 0.560
12 0.433 0.647 0.655
13 0.714 0.463 0.858
14 0.845 0.633 0.466
15 0.651 0.354 0.513
16 0.674 0.378 0.609
17 0.864 0.664 0.561
18 0.895 0.683 0.656
19 0.215 0.465 0.858
20 0.386 0.596 0.465
21 0.105 0.403 0.513
22 0.130 0.425 0.609
23 0.916 0.115 0.561
24 0.933 0.144 0.656

Each line gives the elements on the shared sites in that order, the space group before relaxing if it isn't P1, the number of arrangements that symmetry makes the same as this one, the relaxed volume in Å³/atom, and the energy in meV per atom above the lowest state of Eu3LuMg that the search found. These are the 100 lowest of the 978, in no order.

Mg Lu Lu Lu Mg Mg Mg Lu Lu Lu Mg Mg Mg Mg Lu Lu Lu Mg Mg Mg Lu Lu Lu Mg, ×4, 36.77, +7.8
Mg Lu Lu Lu Lu Mg Mg Mg Mg Lu Lu Mg Mg Mg Mg Lu Lu Mg Mg Lu Lu Lu Lu Mg, ×4, 36.88, +12.1
Mg Mg Lu Mg Lu Mg Mg Mg Mg Lu Lu Mg Mg Mg Lu Lu Lu Lu Mg Mg Lu Lu Lu Lu, ×4, 37.02, +12.4
Mg Mg Lu Lu Lu Mg Mg Lu Lu Mg Lu Mg Mg Lu Lu Mg Lu Mg Mg Mg Lu Lu Lu Mg, ×4, 37.01, +10.4
Mg Mg Lu Lu Lu Lu Mg Mg Lu Lu Lu Mg Mg Mg Mg Lu Lu Mg Mg Mg Mg Lu Lu Lu, ×4, 37.02, +10.4
Mg Lu Lu Lu Mg Mg Mg Mg Lu Lu Lu Mg Mg Mg Lu Lu Lu Mg Mg Mg Lu Lu Lu Mg, ×4, 36.94, +7.1
Mg Mg Lu Mg Lu Mg Mg Mg Lu Lu Mg Mg Mg Lu Lu Lu Lu Mg Mg Lu Lu Lu Lu Mg, ×4, 36.96, +12.1
Mg Mg Lu Lu Lu Mg Mg Lu Lu Lu Lu Mg Mg Lu Lu Lu Lu Mg Mg Mg Mg Mg Lu Mg, ×4, 37.01, +12.5
Mg Mg Lu Lu Lu Mg Mg Mg Lu Lu Lu Lu Mg Mg Lu Lu Lu Mg Mg Lu Lu Mg Mg Mg, ×4, 36.91, +12.1
Mg Lu Lu Lu Mg Mg Mg Mg Lu Lu Mg Mg Mg Mg Lu Lu Lu Lu Mg Mg Lu Lu Lu Mg, ×4, 36.77, +10.6
Mg Mg Lu Lu Mg Mg Mg Lu Lu Lu Lu Mg Mg Mg Lu Lu Lu Mg Mg Lu Lu Lu Mg Mg, ×4, 36.76, +10.4
Mg Lu Mg Lu Lu Mg Mg Lu Lu Lu Lu Mg Mg Mg Lu Lu Mg Mg Mg Mg Lu Lu Lu Mg, ×4, 36.89, +10.2
Mg Mg Lu Lu Lu Lu Mg Mg Lu Lu Lu Mg Mg Mg Lu Mg Lu Mg Mg Mg Lu Lu Lu Mg, ×4, 37.07, +8.6
Mg Mg Lu Mg Lu Mg Mg Mg Mg Lu Lu Mg Mg Lu Lu Lu Lu Mg Mg Lu Lu Lu Lu Mg, ×4, 37.01, +12.6
Mg Mg Lu Lu Lu Mg Mg Mg Lu Mg Lu Mg Mg Mg Lu Lu Lu Mg Mg Mg Lu Lu Lu Lu, ×4, 37.07, +8.6
Mg Lu Lu Lu Lu Mg Mg Lu Lu Lu Lu Mg Mg Mg Lu Lu Mg Mg Mg Mg Lu Lu Mg Mg, ×4, 36.77, +7.8
Mg Mg Mg Lu Lu Mg Mg Mg Lu Lu Lu Lu Mg Mg Lu Lu Lu Mg Mg Mg Lu Lu Lu Mg, ×4, 37.10, +7.8
Mg Mg Lu Lu Lu Mg Mg Mg Lu Lu Lu Lu Mg Mg Lu Mg Lu Mg Mg Mg Lu Lu Lu Mg, ×4, 37.09, +7.6
Mg Mg Lu Lu Mg Mg Mg Lu Lu Lu Lu Mg Mg Lu Lu Lu Mg Mg Mg Lu Lu Lu Mg Mg, ×4, 36.42, +12.4
Mg Mg Lu Lu Lu Lu Mg Mg Lu Mg Lu Mg Mg Mg Lu Lu Mg Mg Mg Mg Lu Lu Lu Lu, ×4, 36.87, +11.6
Mg Lu Lu Lu Lu Mg Mg Lu Lu Lu Lu Mg Mg Mg Lu Lu Mg Mg Mg Mg Lu Mg Lu Mg, ×4, 36.93, +10.0
Mg Mg Lu Lu Lu Mg Mg Mg Lu Lu Lu Mg Mg Mg Lu Lu Lu Mg Lu Mg Lu Lu Mg Mg, ×4, 36.87, +10.3
Mg Mg Lu Lu Lu Mg Mg Mg Lu Lu Lu Mg Mg Lu Mg Lu Mg Mg Mg Lu Lu Lu Lu Mg, ×4, 36.92, +12.3
Mg Mg Lu Lu Lu Mg Mg Mg Lu Lu Lu Mg Mg Lu Lu Lu Lu Mg Mg Mg Lu Lu Mg Mg, ×4, 36.95, +5.8
Mg Mg Lu Lu Mg Mg Mg Lu Lu Lu Mg Mg Mg Mg Lu Lu Lu Lu Mg Mg Lu Lu Lu Mg, ×4, 36.78, +8.3
Mg Mg Lu Lu Lu Mg Mg Mg Mg Lu Lu Mg Mg Mg Lu Lu Lu Mg Mg Mg Lu Lu Lu Lu, ×4, 37.10, +8.1
Mg Mg Lu Mg Lu Mg Mg Mg Lu Mg Lu Mg Mg Lu Lu Lu Lu Mg Mg Lu Lu Lu Lu Mg, ×4, 37.01, +10.4
Mg Mg Lu Lu Mg Mg Mg Mg Lu Lu Lu Mg Mg Lu Lu Lu Lu Mg Mg Mg Lu Lu Lu Mg, ×4, 36.93, +4.6
Mg Mg Mg Lu Lu Lu Mg Mg Lu Lu Lu Lu Mg Mg Lu Lu Lu Mg Mg Mg Mg Lu Lu Mg, ×4, 37.02, +10.4
Mg Mg Lu Lu Lu Mg Mg Mg Lu Lu Lu Mg Mg Mg Lu Lu Lu Lu Mg Mg Lu Mg Lu Mg, ×4, 37.08, +9.3
Mg Mg Lu Lu Mg Lu Mg Mg Lu Lu Lu Lu Mg Mg Lu Lu Mg Mg Mg Mg Lu Lu Lu Mg, ×4, 36.77, +11.7
Mg Mg Lu Lu Mg Lu Mg Lu Lu Lu Mg Mg Mg Mg Lu Lu Lu Mg Mg Mg Lu Lu Lu Mg, ×4, 36.77, +10.4
Mg Lu Lu Lu Lu Mg Mg Mg Lu Lu Lu Mg Mg Mg Lu Mg Lu Mg Mg Lu Lu Mg Lu Mg, ×4, 37.01, +10.5
Mg Mg Lu Lu Mg Lu Mg Mg Lu Lu Lu Mg Mg Mg Lu Lu Lu Mg Mg Mg Lu Lu Lu Mg, ×4, 36.95, +7.1
Mg Lu Lu Lu Mg Mg Mg Mg Lu Lu Mg Lu Mg Mg Lu Lu Lu Mg Mg Mg Lu Lu Lu Mg, ×4, 36.79, +12.4
Mg Mg Lu Lu Mg Mg Mg Mg Lu Lu Lu Lu Mg Mg Lu Lu Lu Mg Mg Mg Lu Lu Lu Mg, ×4, 36.96, +5.9
Mg Mg Lu Lu Lu Lu Mg Mg Lu Lu Mg Mg Mg Mg Lu Lu Mg Mg Mg Lu Lu Lu Lu Mg, ×4, 36.78, +10.4
Mg Mg Lu Lu Mg Mg Mg Mg Lu Mg Lu Mg Mg Lu Lu Lu Lu Lu Mg Mg Lu Lu Lu Mg, ×4, 36.92, +10.9
Mg Mg Lu Lu Lu Lu Mg Mg Lu Mg Mg Mg Mg Mg Lu Lu Lu Mg Mg Mg Lu Lu Lu Lu, ×4, 36.88, +11.1
Mg Lu Lu Lu Lu Mg Mg Mg Lu Lu Lu Mg Mg Mg Mg Lu Mg Mg Mg Lu Lu Lu Lu Mg, ×4, 36.89, +10.2
Mg Lu Lu Mg Lu Mg Mg Mg Lu Mg Lu Mg Mg Mg Lu Lu Lu Mg Mg Lu Lu Lu Lu Mg, ×4, 37.01, +10.3
Mg Mg Mg Mg Lu Lu Mg Mg Lu Lu Lu Lu Mg Mg Lu Lu Lu Mg Mg Mg Lu Lu Lu Mg, ×4, 37.02, +12.5
Mg Mg Lu Lu Mg Mg Mg Mg Lu Lu Mg Lu Mg Mg Lu Lu Lu Lu Mg Mg Lu Lu Lu Mg, ×4, 36.78, +7.9
Mg Mg Lu Lu Mg Mg Mg Lu Lu Lu Lu Mg Mg Mg Lu Lu Lu Mg Mg Mg Lu Lu Mg Lu, ×4, 36.79, +12.4
Mg Lu Lu Lu Lu Mg Mg Mg Lu Lu Lu Mg Mg Mg Lu Mg Lu Mg Mg Mg Lu Lu Lu Mg, ×4, 37.10, +8.1
Mg Mg Lu Lu Mg Mg Mg Mg Lu Lu Lu Mg Mg Lu Lu Mg Lu Mg Mg Lu Lu Lu Lu Mg, ×4, 36.94, +9.9
Mg Mg Lu Lu Lu Mg Mg Lu Lu Lu Lu Lu Mg Mg Lu Lu Mg Mg Mg Mg Lu Lu Mg Mg, ×4, 36.77, +10.5
Mg Mg Lu Lu Mg Mg Lu Mg Lu Lu Lu Mg Mg Mg Lu Lu Lu Mg Mg Mg Lu Lu Lu Mg, ×4, 36.88, +10.2
Mg Lu Lu Lu Lu Mg Mg Lu Lu Lu Mg Mg Mg Mg Lu Mg Lu Mg Mg Mg Lu Lu Lu Mg, ×4, 36.92, +9.9
Mg Mg Lu Lu Mg Lu Mg Mg Lu Lu Lu Mg Mg Mg Lu Lu Lu Mg Mg Lu Lu Lu Mg Mg, ×4, 36.77, +10.4
Mg Mg Lu Lu Lu Mg Mg Lu Lu Lu Lu Mg Mg Lu Lu Lu Mg Mg Mg Mg Lu Lu Mg Mg, ×4, 36.77, +10.0
Mg Lu Lu Lu Lu Mg Mg Mg Lu Lu Lu Mg Mg Mg Lu Lu Lu Mg Mg Mg Lu Mg Lu Mg, ×4, 37.11, +7.9
Mg Mg Lu Lu Lu Mg Mg Lu Lu Lu Mg Mg Mg Lu Lu Lu Lu Mg Mg Mg Mg Lu Lu Mg, ×4, 36.87, +11.0
Mg Mg Lu Lu Mg Mg Mg Mg Lu Lu Mg Mg Mg Mg Lu Lu Lu Lu Mg Lu Lu Lu Lu Mg, ×4, 36.77, +10.3
Mg Lu Lu Lu Lu Mg Mg Mg Lu Lu Mg Mg Mg Mg Lu Lu Mg Lu Mg Mg Lu Lu Lu Mg, ×4, 36.78, +10.5
Mg Mg Lu Lu Lu Mg Mg Lu Lu Lu Mg Mg Mg Mg Lu Lu Lu Mg Mg Mg Lu Mg Lu Lu, ×4, 36.91, +12.1
Mg Lu Lu Lu Mg Mg Mg Lu Lu Lu Lu Mg Mg Mg Lu Mg Lu Mg Mg Mg Lu Lu Lu Mg, ×4, 36.96, +11.7
Mg Mg Lu Lu Lu Mg Mg Mg Mg Lu Lu Mg Mg Lu Lu Lu Lu Mg Mg Mg Lu Lu Lu Mg, ×4, 37.08, +7.5
Mg Lu Lu Lu Lu Mg Mg Lu Lu Mg Lu Mg Mg Mg Lu Lu Mg Mg Mg Mg Lu Lu Lu Mg, ×4, 36.92, +9.9
Mg Lu Lu Lu Lu Mg Mg Mg Lu Lu Lu Mg Mg Mg Lu Lu Mg Mg Mg Lu Lu Mg Lu Mg, ×4, 36.93, +10.0
Mg Lu Lu Lu Lu Mg Mg Mg Lu Lu Lu Mg Mg Mg Mg Lu Lu Mg Mg Mg Lu Lu Lu Mg, ×4, 37.06, +8.5
Mg Lu Lu Lu Lu Mg Mg Mg Lu Lu Lu Mg Mg Mg Lu Lu Mg Mg Mg Lu Lu Lu Mg Mg, ×4, 36.75, +5.9
Mg Mg Lu Lu Lu Mg Mg Mg Mg Lu Lu Lu Mg Mg Lu Lu Lu Mg Mg Mg Lu Lu Lu Mg, ×4, 37.10, +8.1
Mg Mg Lu Lu Lu Mg Mg Mg Lu Lu Mg Mg Mg Lu Lu Lu Lu Mg Mg Lu Lu Lu Mg Mg, ×4, 36.77, +11.7
Mg Mg Lu Lu Lu Mg Mg Mg Lu Lu Lu Mg Mg Lu Lu Lu Lu Mg Mg Mg Mg Lu Lu Mg, ×4, 37.07, +9.2
Mg Mg Lu Lu Lu Lu Mg Mg Lu Lu Lu Mg Mg Mg Lu Mg Mg Mg Mg Mg Lu Lu Lu Lu, ×4, 36.88, +11.1
Mg Lu Lu Lu Lu Mg Mg Mg Lu Lu Lu Lu Mg Mg Lu Mg Lu Mg Mg Mg Lu Lu Mg Mg, ×4, 36.93, +12.0
Mg Mg Mg Lu Lu Mg Mg Lu Lu Lu Lu Mg Mg Lu Lu Lu Lu Mg Mg Mg Lu Lu Mg Mg, ×4, 36.92, +12.2
Mg Mg Lu Lu Lu Mg Mg Mg Lu Lu Lu Mg Lu Mg Lu Lu Mg Mg Mg Mg Lu Lu Lu Mg, ×4, 36.87, +10.2
Mg Lu Lu Lu Lu Mg Mg Mg Lu Lu Lu Mg Mg Mg Mg Lu Lu Mg Mg Lu Lu Lu Mg Mg, ×4, 36.88, +10.1
Mg Mg Lu Lu Mg Lu Mg Mg Lu Lu Mg Mg Mg Mg Lu Lu Lu Mg Mg Mg Lu Lu Lu Lu, ×4, 36.77, +7.9
Mg Mg Lu Lu Mg Mg Mg Mg Lu Lu Lu Mg Mg Mg Lu Lu Lu Mg Mg Lu Lu Lu Lu Mg, ×4, 36.95, +5.8
Mg Mg Mg Mg Lu Mg Mg Mg Lu Lu Lu Mg Mg Mg Lu Lu Lu Lu Mg Mg Lu Lu Lu Lu, ×4, 37.02, +11.5
Mg Lu Lu Lu Lu Mg Mg Mg Lu Mg Lu Mg Mg Mg Lu Lu Lu Mg Mg Mg Lu Lu Lu Mg, ×4, 37.10, +7.8
Mg Lu Mg Mg Lu Mg Mg Mg Lu Lu Lu Mg Mg Mg Lu Lu Lu Mg Mg Lu Lu Lu Lu Mg, ×4, 37.01, +12.5
Mg Lu Lu Lu Lu Mg Mg Lu Mg Lu Mg Mg Mg Mg Lu Lu Lu Mg Mg Mg Lu Lu Lu Mg, ×4, 36.87, +11.0
Mg Mg Mg Mg Lu Lu Mg Mg Lu Lu Lu Mg Mg Mg Lu Lu Lu Mg Mg Mg Lu Lu Lu Lu, ×4, 37.02, +11.5
Mg Mg Lu Lu Lu Mg Mg Lu Mg Lu Lu Mg Mg Mg Lu Lu Lu Mg Mg Mg Lu Lu Lu Mg, ×4, 37.06, +8.5
Mg Mg Lu Lu Mg Mg Mg Mg Lu Lu Mg Mg Mg Mg Lu Lu Lu Lu Mg Mg Lu Lu Lu Lu, ×4, 36.75, +6.0
Mg Mg Mg Lu Lu Lu Mg Mg Lu Lu Mg Mg Mg Mg Lu Lu Lu Mg Mg Mg Lu Lu Lu Lu, ×4, 36.94, +10.0
Mg Mg Lu Lu Lu Mg Mg Mg Lu Lu Mg Mg Mg Lu Lu Lu Lu Mg Mg Mg Lu Mg Lu Lu, ×4, 36.92, +12.5
Mg Mg Lu Lu Lu Mg Mg Mg Lu Lu Mg Lu Mg Mg Lu Lu Mg Lu Mg Mg Lu Lu Lu Mg, ×4, 36.78, +10.1
Mg Mg Lu Mg Mg Mg Mg Mg Lu Lu Lu Mg Mg Mg Lu Lu Lu Lu Mg Mg Lu Lu Lu Lu, ×4, 36.90, +10.3
Mg Mg Lu Lu Lu Mg Mg Mg Lu Lu Mg Mg Mg Lu Lu Lu Mg Lu Mg Mg Lu Lu Lu Mg, ×4, 36.79, +12.4
Mg Lu Lu Mg Lu Mg Mg Mg Lu Lu Lu Mg Mg Mg Lu Lu Lu Mg Mg Mg Lu Lu Lu Mg, ×4, 37.10, +8.1
Mg Mg Mg Lu Lu Lu Mg Mg Lu Lu Lu Lu Mg Mg Lu Lu Lu Mg Mg Mg Lu Lu Mg Mg, ×4, 36.93, +9.9
Mg Mg Lu Lu Lu Mg Mg Mg Lu Lu Mg Mg Lu Mg Lu Lu Lu Mg Mg Mg Lu Lu Lu Mg, ×4, 36.87, +10.3
Mg Mg Lu Lu Lu Mg Mg Mg Lu Lu Lu Mg Mg Mg Lu Lu Lu Mg Mg Mg Lu Lu Lu Mg, Aem2, ×1, 37.12, +1.1
Mg Mg Lu Lu Lu Lu Mg Lu Lu Lu Mg Mg Mg Mg Lu Lu Mg Mg Mg Mg Lu Lu Lu Mg, ×4, 36.78, +8.3
Mg Mg Mg Lu Lu Lu Mg Mg Lu Lu Lu Mg Mg Mg Lu Lu Lu Mg Mg Mg Mg Lu Lu Lu, ×4, 37.02, +10.5
Mg Mg Lu Lu Lu Mg Mg Mg Mg Lu Lu Mg Mg Mg Lu Lu Lu Lu Mg Mg Lu Lu Lu Mg, ×4, 37.10, +7.9
Mg Lu Mg Lu Lu Mg Mg Mg Lu Lu Lu Mg Mg Mg Lu Lu Lu Mg Mg Lu Mg Lu Lu Mg, ×4, 36.89, +12.1
Mg Mg Lu Lu Mg Mg Mg Mg Lu Lu Lu Lu Mg Mg Lu Mg Lu Lu Mg Mg Lu Lu Lu Mg, ×4, 36.90, +10.3
Mg Mg Lu Lu Lu Mg Mg Mg Lu Lu Lu Mg Mg Lu Mg Lu Lu Mg Mg Lu Lu Lu Mg Mg, ×4, 36.88, +10.1
Mg Mg Lu Lu Lu Mg Mg Lu Lu Lu Mg Lu Mg Mg Lu Lu Mg Mg Mg Mg Lu Lu Lu Mg, ×4, 36.77, +10.5
Mg Mg Lu Lu Lu Mg Mg Lu Mg Lu Mg Mg Mg Mg Lu Lu Lu Lu Mg Mg Lu Lu Lu Mg, ×4, 36.93, +12.6
Mg Mg Lu Lu Mg Mg Mg Mg Lu Lu Lu Mg Mg Mg Lu Lu Lu Mg Mg Mg Lu Lu Lu Lu, ×4, 36.95, +5.9
Mg Mg Lu Lu Lu Mg Mg Mg Mg Lu Lu Lu Mg Mg Lu Lu Mg Lu Mg Mg Lu Lu Lu Mg, ×4, 36.95, +12.0
Mg Mg Lu Lu Mg Mg Mg Mg Lu Lu Lu Mg Mg Lu Lu Lu Lu Lu Mg Mg Lu Lu Mg Mg, ×4, 36.78, +8.7
Mg Mg Lu Lu Lu Lu Mg Mg Lu Lu Lu Mg Mg Mg Lu Lu Mg Mg Mg Mg Lu Lu Lu Mg, ×4, 36.94, +4.6

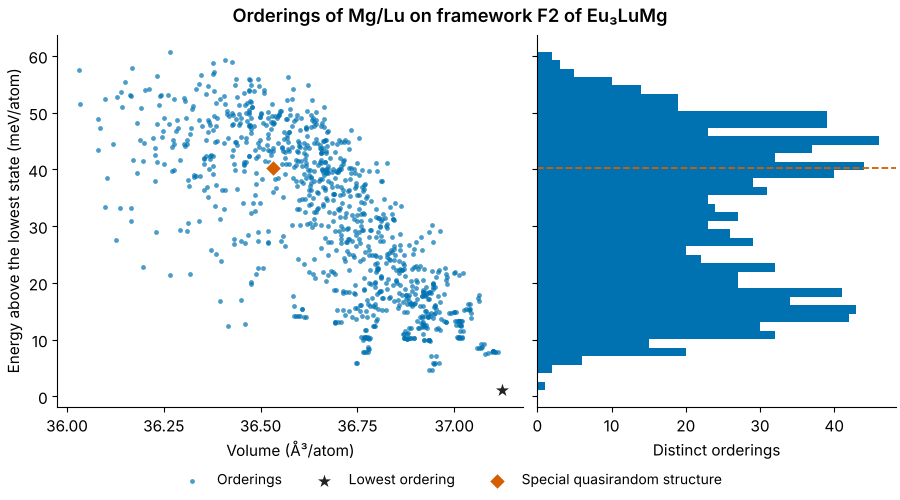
A sample of 978 orderings of Mg/Lu in the 60-atom cell of framework F2, weighted towards low energies, lies from +1.1 to +60.8 meV/atom once relaxed. The special quasirandom structure lies at +40.3.
